# The electronic properties of each polymorph of MnV3Pd2F21

The nominal charges in MnV3Pd2F21 are Mn +2, V +5, Pd +2 and F -1. A search with a learned interatomic potential found its low states, of which a few were chosen to stand for the rest. The states were relaxed in DFT (VASP 6.6.1, r²SCAN+rVV10, PAW, a cutoff of 600 eV, no spin-orbit coupling and no U), keeping their symmetry. They were picked by the potential's energies, as the lowest states of the close polymorphs and of some unlike ones, with samples of the orderings, so some low states are left out. The relaxations used a coarser k-mesh than the final energies and bands. Spins started parallel, so other magnetic orders weren't tried here. A structure is given by its space group, its conventional cell in Å and degrees, and one atom of each site, with its Wyckoff position and fractional coordinates. Wave vectors and meshes refer to the primitive cell that was calculated, which isn't always the one printed. An atom's neighbours are those within 1.2 times the distance of its nearest, with each distance scaled by the two atoms' covalent radii, and any within the sum of those radii.

The states, with their space group (at a looser tolerance than in the listed structures), their energy in meV per atom above the lowest in DFT and in the learned potential, their volume in Å³/atom, and their r²SCAN+rVV10 gap in eV:
S324 (an ordered state), P-1: 0.0, +13.0, 13.88, 0.06, spin-polarised
F1-2 (an ordering of polymorph F1), P-1: +0.6, +1.1, 14.11, 0.32, spin-polarised
S401 (an ordered state), P1: +2.7, +14.9, 13.29, metal, spin-polarised
F1-1 (one ordering of polymorph F1), C2/c: +3.5, 0.0, 14.03, 0.71, spin-polarised
S237 (an ordered state), P-1: +6.7, +10.7, 13.76, 0.12, spin-polarised
S169 (an ordered state), P1: +6.8, +8.3, 13.32, 0.39, spin-polarised
S160 (an ordered state), P1: +6.9, +8.1, 13.33, 0.34, spin-polarised
S165 (an ordered state), P1: +6.9, +8.2, 13.34, 0.38, spin-polarised
F2-1 (one ordering of polymorph F2), P1: +8.6, +4.6, 14.25, 0.68, spin-polarised
S220 (an ordered state), P1: +9.2, +10.0, 13.51, 0.32, spin-polarised
S252 (an ordered state), P1: +9.8, +11.2, 13.49, 0.41, spin-polarised
F2-2 (an ordering of polymorph F2), P1: +10.6, +6.8, 13.99, metal, spin-polarised
F3-2 (an ordering of polymorph F3), P1: +11.8, +6.8, 13.97, metal, spin-polarised
S272 (an ordered state), P1: +11.9, +11.9, 13.65, 0.36, spin-polarised
F3-1 (one ordering of polymorph F3), P1: +12.6, +6.4, 14.37, 0.59, spin-polarised
S571 (an ordered state), P-1: +13.2, +18.6, 12.43, 0.51, spin-polarised
S364 (an ordered state), P1: +14.3, +13.9, 13.78, 0.17, spin-polarised
S144 (an ordered state), P-1: +15.0, +7.7, 14.69, 0.67, spin-polarised
S168 (an ordered state), P-1: +16.0, +8.2, 14.55, 0.62, spin-polarised
F1-SQS (a special quasirandom structure of polymorph F1), P1: +80.5, +91.4, 13.75, 0.08, not fully relaxed, spin-polarised
DFT failed for 1 more state: 1 ran out of time.

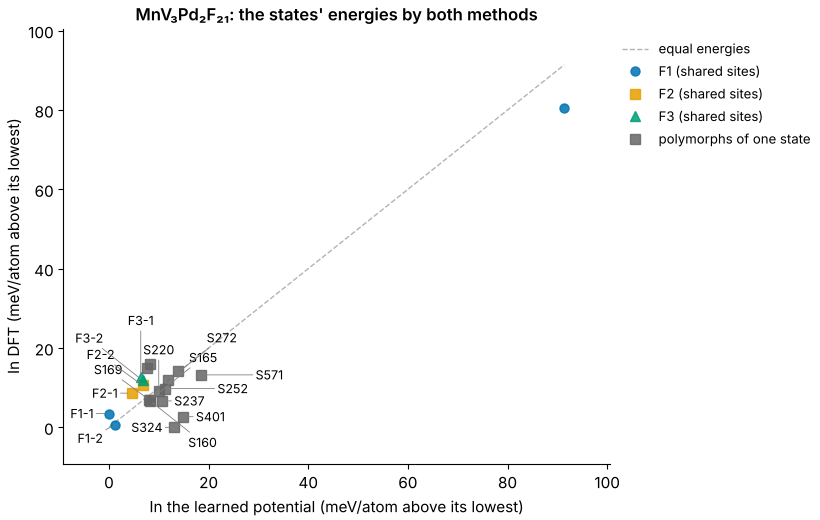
The static energies of the 20 states calculated in r²SCAN+rVV10 against the learned potential's, by polymorph. DFT puts S324 lowest, and the potential's lowest of these, F1-1, 3.5 meV/atom above it. After a common shift the two differ by 5.9 meV/atom, as a root mean square.

## Each polymorph's properties

Each polymorph has its own properties, averaged over its own orderings and no others. An ordering's share is the potential's, for all the orderings that it stands for, times the Boltzmann factor of what DFT changes in the energy of its cell. Where one ordering's DFT energy is rough, its polymorph keeps the potential's shares, and DFT moves no weight. An error of 1 meV per atom in a large cell is several kT, so DFT's shares can fall on one ordering by chance, and the average under the potential's own shares follows in brackets. The spread is that over the orderings. The polymorphs' properties are for static structures, with no thermal expansion and no shift of the gap by vibrations.

Polymorph S324, which is taken as one ordered structure:
volume: 13.88 Å³/atom
r²SCAN+rVV10 gap: 0.063 eV
r²SCAN+rVV10 direct gap: 0.073 eV
net moment: 0.222 μB/atom
mean inverse hole mass: 0.12 per electron mass
mean inverse electron mass: 0.11 per electron mass

Polymorph F1 at 100 K: F1-2 100%. That is 1.0 effective orderings, and DFT moved 100% of the weight.
volume: 14.11 Å³/atom, spread 0.00 (14.03)
r²SCAN+rVV10 gap: 0.321 eV, spread 0.000 (0.705)
r²SCAN+rVV10 direct gap: 0.337 eV, spread 0.000 (0.741)
net moment: 0.222 μB/atom, spread 0.000 (0.185)
mean inverse hole mass: 0.16 per electron mass, spread 0.00 (0.26)
mean inverse electron mass: 0.05 per electron mass, spread 0.00 (0.05)

Polymorph F1 at 200 K: F1-2 100%. That is 1.0 effective orderings, and DFT moved 97% of the weight.
volume: 14.11 Å³/atom, spread 0.00 (14.04)
r²SCAN+rVV10 gap: 0.321 eV, spread 0.004 (0.694)
r²SCAN+rVV10 direct gap: 0.337 eV, spread 0.004 (0.729)
net moment: 0.222 μB/atom, spread 0.000 (0.186)
mean inverse hole mass: 0.16 per electron mass, spread 0.00 (0.25)
mean inverse electron mass: 0.05 per electron mass, spread 0.00 (0.05)

Polymorph F1 at 300 K: F1-2 100%. That is 1.0 effective orderings, and DFT moved 91% of the weight.
volume: 14.11 Å³/atom, spread 0.00 (14.04)
r²SCAN+rVV10 gap: 0.322 eV, spread 0.019 (0.670)
r²SCAN+rVV10 direct gap: 0.338 eV, spread 0.019 (0.704)
net moment: 0.222 μB/atom, spread 0.002 (0.189)
mean inverse hole mass: 0.16 per electron mass, spread 0.00 (0.25)
mean inverse electron mass: 0.05 per electron mass, spread 0.00 (0.05)

Polymorph F1 at 450 K: F1-2 98%, F1-1 1.6%. That is 1.0 effective orderings, and DFT moved 80% of the weight.
volume: 14.11 Å³/atom, spread 0.01 (14.05)
r²SCAN+rVV10 gap: 0.327 eV, spread 0.049 (0.634)
r²SCAN+rVV10 direct gap: 0.343 eV, spread 0.051 (0.666)
net moment: 0.222 μB/atom, spread 0.005 (0.192)
mean inverse hole mass: 0.16 per electron mass, spread 0.01 (0.24)
mean inverse electron mass: 0.05 per electron mass, spread 0.00 (0.05)

Polymorph F1 at 600 K: F1-2 96%, F1-1 4.1%. That is 1.1 effective orderings, and DFT moved 69% of the weight.
volume: 14.11 Å³/atom, spread 0.01 (14.05)
r²SCAN+rVV10 gap: 0.336 eV, spread 0.076 (0.603)
r²SCAN+rVV10 direct gap: 0.353 eV, spread 0.080 (0.634)
net moment: 0.221 μB/atom, spread 0.007 (0.195)
mean inverse hole mass: 0.16 per electron mass, spread 0.02 (0.23)
mean inverse electron mass: 0.05 per electron mass, spread 0.00 (0.05)

Polymorph F1 at 750 K: F1-2 93%, F1-1 6.6%. That is 1.1 effective orderings, and DFT moved 60% of the weight.
volume: 14.10 Å³/atom, spread 0.02 (14.06)
r²SCAN+rVV10 gap: 0.346 eV, spread 0.096 (0.578)
r²SCAN+rVV10 direct gap: 0.364 eV, spread 0.101 (0.607)
net moment: 0.220 μB/atom, spread 0.009 (0.198)
mean inverse hole mass: 0.16 per electron mass, spread 0.02 (0.22)
mean inverse electron mass: 0.05 per electron mass, spread 0.00 (0.05)

Polymorph F1 at 900 K: F1-2 91%, F1-1 8.9%. That is 1.2 effective orderings, and DFT moved 52% of the weight.
volume: 14.10 Å³/atom, spread 0.02 (14.06)
r²SCAN+rVV10 gap: 0.355 eV, spread 0.110 (0.556)
r²SCAN+rVV10 direct gap: 0.373 eV, spread 0.115 (0.584)
net moment: 0.219 μB/atom, spread 0.011 (0.200)
mean inverse hole mass: 0.17 per electron mass, spread 0.03 (0.22)
mean inverse electron mass: 0.05 per electron mass, spread 0.00 (0.05)

Polymorph F1 at 1050 K: F1-2 89%, F1-1 11%. That is 1.2 effective orderings, and DFT moved 46% of the weight.
volume: 14.10 Å³/atom, spread 0.02 (14.07)
r²SCAN+rVV10 gap: 0.362 eV, spread 0.119 (0.538)
r²SCAN+rVV10 direct gap: 0.380 eV, spread 0.125 (0.565)
net moment: 0.218 μB/atom, spread 0.011 (0.201)
mean inverse hole mass: 0.17 per electron mass, spread 0.03 (0.21)
mean inverse electron mass: 0.05 per electron mass, spread 0.00 (0.05)

Polymorph F1 at 1200 K: F1-2 88%, F1-1 12%. That is 1.3 effective orderings, and DFT moved 40% of the weight.
volume: 14.10 Å³/atom, spread 0.02 (14.07)
r²SCAN+rVV10 gap: 0.367 eV, spread 0.125 (0.523)
r²SCAN+rVV10 direct gap: 0.386 eV, spread 0.132 (0.549)
net moment: 0.218 μB/atom, spread 0.012 (0.203)
mean inverse hole mass: 0.17 per electron mass, spread 0.03 (0.21)
mean inverse electron mass: 0.05 per electron mass, spread 0.00 (0.05)

Polymorph F1 at 1500 K: F1-2 86%, F1-1 14%. That is 1.3 effective orderings, and DFT moved 32% of the weight.
volume: 14.10 Å³/atom, spread 0.03 (14.07)
r²SCAN+rVV10 gap: 0.374 eV, spread 0.133 (0.498)
r²SCAN+rVV10 direct gap: 0.393 eV, spread 0.140 (0.524)
net moment: 0.217 μB/atom, spread 0.013 (0.205)
mean inverse hole mass: 0.17 per electron mass, spread 0.03 (0.20)
mean inverse electron mass: 0.05 per electron mass, spread 0.00 (0.05)

Polymorph F1 at 1800 K: F1-2 85%, F1-1 15%. That is 1.3 effective orderings, and DFT moved 26% of the weight.
volume: 14.10 Å³/atom, spread 0.03 (14.08)
r²SCAN+rVV10 gap: 0.378 eV, spread 0.137 (0.479)
r²SCAN+rVV10 direct gap: 0.397 eV, spread 0.144 (0.504)
net moment: 0.217 μB/atom, spread 0.013 (0.207)
mean inverse hole mass: 0.17 per electron mass, spread 0.03 (0.20)
mean inverse electron mass: 0.05 per electron mass, spread 0.00 (0.05)

Polymorph S401, which is taken as one ordered structure:
volume: 13.29 Å³/atom
share that is metallic: 1.00
r²SCAN+rVV10 gap: 0.000 eV
net moment: 0.194 μB/atom
density of states at the Fermi level: 0.102 per eV and atom

Polymorph S237, which is taken as one ordered structure:
volume: 13.76 Å³/atom
r²SCAN+rVV10 gap: 0.120 eV
r²SCAN+rVV10 direct gap: 0.120 eV
net moment: 0.222 μB/atom
mean inverse hole mass: 0.07 per electron mass
mean inverse electron mass: 0.04 per electron mass

Polymorph S169, which is taken as one ordered structure:
volume: 13.32 Å³/atom
r²SCAN+rVV10 gap: 0.387 eV
r²SCAN+rVV10 direct gap: 0.387 eV
net moment: 0.111 μB/atom
mean inverse hole mass: 0.14 per electron mass
mean inverse electron mass: 0.01 per electron mass

Polymorph S160, which is taken as one ordered structure:
volume: 13.33 Å³/atom
r²SCAN+rVV10 gap: 0.342 eV
r²SCAN+rVV10 direct gap: 0.342 eV
net moment: 0.111 μB/atom
mean inverse hole mass: 0.13 per electron mass
mean inverse electron mass: 0.02 per electron mass

Polymorph S165, which is taken as one ordered structure:
volume: 13.34 Å³/atom
r²SCAN+rVV10 gap: 0.383 eV
r²SCAN+rVV10 direct gap: 0.383 eV
net moment: 0.111 μB/atom
mean inverse hole mass: 0.13 per electron mass
mean inverse electron mass: 0.02 per electron mass

Polymorph F2 at 100 K: F2-1 100%. That is 1.0 effective orderings, and the weights are the potential's.
volume: 14.25 Å³/atom, spread 0.00 (14.25)
r²SCAN+rVV10 gap: 0.676 eV, spread 0.001 (0.676)
r²SCAN+rVV10 direct gap: 0.677 eV
net moment: 0.185 μB/atom
density of states at the Fermi level: 0.142 per eV and atom, for under 0.05% of the weight
mean inverse hole mass: 0.16 per electron mass
mean inverse electron mass: 0.06 per electron mass

Polymorph F2 at 200 K: F2-1 100%. That is 1.0 effective orderings, and DFT moved 0.1% of the weight.
volume: 14.25 Å³/atom, spread 0.01 (14.25)
r²SCAN+rVV10 gap: 0.676 eV, spread 0.021 (0.676)
r²SCAN+rVV10 direct gap: 0.677 eV
net moment: 0.185 μB/atom
density of states at the Fermi level: 0.142 per eV and atom, over 0.1% of the weight
mean inverse hole mass: 0.16 per electron mass
mean inverse electron mass: 0.06 per electron mass

Polymorph F2 at 300 K: F2-1 99%. That is 1.0 effective orderings, and DFT moved 0.4% of the weight.
volume: 14.25 Å³/atom, spread 0.02 (14.25)
share that is metallic: 0.01, spread 0.10 (0.01)
r²SCAN+rVV10 gap: 0.670 eV, spread 0.065 (0.672)
r²SCAN+rVV10 direct gap: 0.677 eV
net moment: 0.185 μB/atom
density of states at the Fermi level: 0.142 per eV and atom, over 0.9% of the weight
mean inverse hole mass: 0.16 per electron mass
mean inverse electron mass: 0.06 per electron mass

Polymorph F2 at 450 K: F2-1 96%, F2-2 4.3%. That is 1.1 effective orderings, and DFT moved 1.2% of the weight.
volume: 14.24 Å³/atom, spread 0.05 (14.24)
share that is metallic: 0.04, spread 0.20 (0.03)
r²SCAN+rVV10 gap: 0.647 eV, spread 0.137 (0.655)
r²SCAN+rVV10 direct gap: 0.677 eV
net moment: 0.185 μB/atom, spread 0.000 (0.185)
density of states at the Fermi level: 0.142 per eV and atom, over 4.3% of the weight
mean inverse hole mass: 0.16 per electron mass
mean inverse electron mass: 0.06 per electron mass

Polymorph F2 at 600 K: F2-1 91%, F2-2 8.9%. That is 1.2 effective orderings, and DFT moved 1.8% of the weight.
volume: 14.23 Å³/atom, spread 0.07 (14.23)
share that is metallic: 0.09, spread 0.28 (0.07)
r²SCAN+rVV10 gap: 0.616 eV, spread 0.193 (0.628)
r²SCAN+rVV10 direct gap: 0.677 eV, over 91% of the weight
net moment: 0.185 μB/atom, spread 0.000 (0.185)
density of states at the Fermi level: 0.142 per eV and atom, over 8.9% of the weight
mean inverse hole mass: 0.16 per electron mass, over 91% of the weight
mean inverse electron mass: 0.06 per electron mass, over 91% of the weight

Polymorph F2 at 750 K: F2-1 86%, F2-2 14%. That is 1.3 effective orderings, and DFT moved 2.2% of the weight.
volume: 14.21 Å³/atom, spread 0.09 (14.22)
share that is metallic: 0.14, spread 0.34 (0.11)
r²SCAN+rVV10 gap: 0.585 eV, spread 0.231 (0.599)
r²SCAN+rVV10 direct gap: 0.677 eV, over 86% of the weight
net moment: 0.185 μB/atom, spread 0.000 (0.185)
density of states at the Fermi level: 0.142 per eV and atom, over 14% of the weight
mean inverse hole mass: 0.16 per electron mass, over 86% of the weight
mean inverse electron mass: 0.06 per electron mass, over 86% of the weight

Polymorph F2 at 900 K: F2-1 82%, F2-2 18%. That is 1.4 effective orderings, and DFT moved 2.3% of the weight.
volume: 14.20 Å³/atom, spread 0.10 (14.21)
share that is metallic: 0.18, spread 0.38 (0.15)
r²SCAN+rVV10 gap: 0.556 eV, spread 0.258 (0.572)
r²SCAN+rVV10 direct gap: 0.677 eV, over 82% of the weight
net moment: 0.185 μB/atom, spread 0.000 (0.185)
density of states at the Fermi level: 0.142 per eV and atom, over 18% of the weight
mean inverse hole mass: 0.16 per electron mass, over 82% of the weight
mean inverse electron mass: 0.06 per electron mass, over 82% of the weight

Polymorph F2 at 1050 K: F2-1 79%, F2-2 21%. That is 1.5 effective orderings, and DFT moved 2.3% of the weight.
volume: 14.19 Å³/atom, spread 0.11 (14.20)
share that is metallic: 0.21, spread 0.41 (0.19)
r²SCAN+rVV10 gap: 0.531 eV, spread 0.278 (0.547)
r²SCAN+rVV10 direct gap: 0.677 eV, over 79% of the weight
net moment: 0.185 μB/atom, spread 0.000 (0.185)
density of states at the Fermi level: 0.142 per eV and atom, over 21% of the weight
mean inverse hole mass: 0.16 per electron mass, over 79% of the weight
mean inverse electron mass: 0.06 per electron mass, over 79% of the weight

Polymorph F2 at 1200 K: F2-1 75%, F2-2 25%. That is 1.6 effective orderings, and DFT moved 2.2% of the weight.
volume: 14.18 Å³/atom, spread 0.11 (14.19)
share that is metallic: 0.25, spread 0.43 (0.23)
r²SCAN+rVV10 gap: 0.509 eV, spread 0.292 (0.524)
r²SCAN+rVV10 direct gap: 0.677 eV, over 75% of the weight
net moment: 0.185 μB/atom, spread 0.000 (0.185)
density of states at the Fermi level: 0.142 per eV and atom, over 25% of the weight
mean inverse hole mass: 0.16 per electron mass, over 75% of the weight
mean inverse electron mass: 0.06 per electron mass, over 75% of the weight

Polymorph F2 at 1500 K: F2-1 69%, F2-2 31%. That is 1.7 effective orderings, and DFT moved 2.1% of the weight.
volume: 14.17 Å³/atom, spread 0.12 (14.17)
share that is metallic: 0.31, spread 0.46 (0.28)
r²SCAN+rVV10 gap: 0.469 eV, spread 0.312 (0.483)
r²SCAN+rVV10 direct gap: 0.677 eV, over 69% of the weight
net moment: 0.185 μB/atom, spread 0.000 (0.185)
density of states at the Fermi level: 0.142 per eV and atom, over 31% of the weight
mean inverse hole mass: 0.16 per electron mass, over 69% of the weight
mean inverse electron mass: 0.06 per electron mass, over 69% of the weight

Polymorph F2 at 1800 K: F2-1 64%, F2-2 36%. That is 1.9 effective orderings, and DFT moved 1.9% of the weight.
volume: 14.16 Å³/atom, spread 0.12 (14.16)
share that is metallic: 0.36, spread 0.48 (0.34)
r²SCAN+rVV10 gap: 0.435 eV, spread 0.324 (0.448)
r²SCAN+rVV10 direct gap: 0.677 eV, over 64% of the weight
net moment: 0.185 μB/atom, spread 0.000 (0.185)
density of states at the Fermi level: 0.142 per eV and atom, over 36% of the weight
mean inverse hole mass: 0.16 per electron mass, over 64% of the weight
mean inverse electron mass: 0.06 per electron mass, over 64% of the weight

Polymorph S220, which is taken as one ordered structure:
volume: 13.51 Å³/atom
r²SCAN+rVV10 gap: 0.317 eV
r²SCAN+rVV10 direct gap: 0.317 eV
net moment: 0.111 μB/atom
mean inverse hole mass: 0.15 per electron mass
mean inverse electron mass: 0.03 per electron mass

Polymorph S252, which is taken as one ordered structure:
volume: 13.49 Å³/atom
r²SCAN+rVV10 gap: 0.409 eV
r²SCAN+rVV10 direct gap: 0.411 eV
net moment: 0.111 μB/atom
mean inverse hole mass: 0.14 per electron mass
mean inverse electron mass: 0.01 per electron mass

Polymorph F3 at 100 K: F3-1 100%. That is 1.0 effective orderings, and the weights are the potential's.
volume: 14.37 Å³/atom
r²SCAN+rVV10 gap: 0.588 eV
r²SCAN+rVV10 direct gap: 0.588 eV
net moment: 0.185 μB/atom
density of states at the Fermi level: 0.113 per eV and atom, for under 0.05% of the weight
mean inverse hole mass: 0.19 per electron mass
mean inverse electron mass: 0.09 per electron mass

Polymorph F3 at 200 K: F3-1 100%. That is 1.0 effective orderings, and the weights are the potential's.
volume: 14.37 Å³/atom, spread 0.00 (14.37)
r²SCAN+rVV10 gap: 0.588 eV, spread 0.001 (0.588)
r²SCAN+rVV10 direct gap: 0.588 eV
net moment: 0.185 μB/atom, spread 0.000 (0.185)
density of states at the Fermi level: 0.113 per eV and atom, for under 0.05% of the weight
mean inverse hole mass: 0.19 per electron mass
mean inverse electron mass: 0.09 per electron mass

Polymorph F3 at 300 K: F3-1 100%. That is 1.0 effective orderings, and the weights are the potential's.
volume: 14.37 Å³/atom, spread 0.01 (14.37)
r²SCAN+rVV10 gap: 0.588 eV, spread 0.009 (0.588)
r²SCAN+rVV10 direct gap: 0.588 eV
net moment: 0.185 μB/atom, spread 0.001 (0.185)
density of states at the Fermi level: 0.113 per eV and atom, for under 0.05% of the weight
mean inverse hole mass: 0.19 per electron mass
mean inverse electron mass: 0.09 per electron mass

Polymorph F3 at 450 K: F3-1 100%. That is 1.0 effective orderings, and the weights are the potential's.
volume: 14.37 Å³/atom, spread 0.02 (14.37)
share that is metallic: 0.00, spread 0.06 (0.00)
r²SCAN+rVV10 gap: 0.585 eV, spread 0.037 (0.585)
r²SCAN+rVV10 direct gap: 0.588 eV
net moment: 0.185 μB/atom, spread 0.002 (0.185)
density of states at the Fermi level: 0.113 per eV and atom, over 0.4% of the weight
mean inverse hole mass: 0.19 per electron mass
mean inverse electron mass: 0.09 per electron mass

Polymorph F3 at 600 K: F3-1 98%, F3-2 1.6%. That is 1.0 effective orderings, and the weights are the potential's.
volume: 14.36 Å³/atom, spread 0.05 (14.36)
share that is metallic: 0.02, spread 0.13 (0.02)
r²SCAN+rVV10 gap: 0.578 eV, spread 0.075 (0.578)
r²SCAN+rVV10 direct gap: 0.588 eV
net moment: 0.185 μB/atom, spread 0.005 (0.185)
density of states at the Fermi level: 0.113 per eV and atom, over 1.6% of the weight
mean inverse hole mass: 0.19 per electron mass
mean inverse electron mass: 0.09 per electron mass

Polymorph F3 at 750 K: F3-1 96%, F3-2 3.9%. That is 1.1 effective orderings, and the weights are the potential's.
volume: 14.36 Å³/atom, spread 0.08 (14.36)
share that is metallic: 0.04, spread 0.19 (0.04)
r²SCAN+rVV10 gap: 0.565 eV, spread 0.114 (0.565)
r²SCAN+rVV10 direct gap: 0.588 eV
net moment: 0.184 μB/atom, spread 0.007 (0.184)
density of states at the Fermi level: 0.113 per eV and atom, over 3.9% of the weight
mean inverse hole mass: 0.19 per electron mass
mean inverse electron mass: 0.09 per electron mass

Polymorph F3 at 900 K: F3-1 93%, F3-2 7.1%. That is 1.1 effective orderings, and the weights are the potential's.
volume: 14.34 Å³/atom, spread 0.10 (14.34)
share that is metallic: 0.07, spread 0.26 (0.07)
r²SCAN+rVV10 gap: 0.546 eV, spread 0.151 (0.546)
r²SCAN+rVV10 direct gap: 0.588 eV, over 93% of the weight
net moment: 0.183 μB/atom, spread 0.009 (0.183)
density of states at the Fermi level: 0.113 per eV and atom, over 7.1% of the weight
mean inverse hole mass: 0.19 per electron mass, over 93% of the weight
mean inverse electron mass: 0.09 per electron mass, over 93% of the weight

Polymorph F3 at 1050 K: F3-1 89%, F3-2 11%. That is 1.2 effective orderings, and the weights are the potential's.
volume: 14.33 Å³/atom, spread 0.12 (14.33)
share that is metallic: 0.11, spread 0.31 (0.11)
r²SCAN+rVV10 gap: 0.524 eV, spread 0.183 (0.524)
r²SCAN+rVV10 direct gap: 0.588 eV, over 89% of the weight
net moment: 0.181 μB/atom, spread 0.011 (0.181)
density of states at the Fermi level: 0.113 per eV and atom, over 11% of the weight
mean inverse hole mass: 0.19 per electron mass, over 89% of the weight
mean inverse electron mass: 0.09 per electron mass, over 89% of the weight

Polymorph F3 at 1200 K: F3-1 85%, F3-2 15%. That is 1.3 effective orderings, and the weights are the potential's.
volume: 14.31 Å³/atom, spread 0.14 (14.31)
share that is metallic: 0.15, spread 0.36 (0.15)
r²SCAN+rVV10 gap: 0.499 eV, spread 0.210 (0.499)
r²SCAN+rVV10 direct gap: 0.588 eV, over 85% of the weight
net moment: 0.180 μB/atom, spread 0.013 (0.180)
density of states at the Fermi level: 0.113 per eV and atom, over 15% of the weight
mean inverse hole mass: 0.19 per electron mass, over 85% of the weight
mean inverse electron mass: 0.09 per electron mass, over 85% of the weight

Polymorph F3 at 1500 K: F3-1 76%, F3-2 24%. That is 1.6 effective orderings, and the weights are the potential's.
volume: 14.28 Å³/atom, spread 0.17 (14.28)
share that is metallic: 0.24, spread 0.43 (0.24)
r²SCAN+rVV10 gap: 0.448 eV, spread 0.250 (0.448)
r²SCAN+rVV10 direct gap: 0.588 eV, over 76% of the weight
net moment: 0.176 μB/atom, spread 0.016 (0.176)
density of states at the Fermi level: 0.113 per eV and atom, over 24% of the weight
mean inverse hole mass: 0.19 per electron mass, over 76% of the weight
mean inverse electron mass: 0.09 per electron mass, over 76% of the weight

Polymorph F3 at 1800 K: F3-1 67%, F3-2 33%. That is 1.8 effective orderings, and the weights are the potential's.
volume: 14.24 Å³/atom, spread 0.19 (14.24)
share that is metallic: 0.33, spread 0.47 (0.33)
r²SCAN+rVV10 gap: 0.395 eV, spread 0.276 (0.395)
r²SCAN+rVV10 direct gap: 0.588 eV, over 67% of the weight
net moment: 0.173 μB/atom, spread 0.017 (0.173)
density of states at the Fermi level: 0.113 per eV and atom, over 33% of the weight
mean inverse hole mass: 0.19 per electron mass, over 67% of the weight
mean inverse electron mass: 0.09 per electron mass, over 67% of the weight

Polymorph S272, which is taken as one ordered structure:
volume: 13.65 Å³/atom
r²SCAN+rVV10 gap: 0.365 eV
r²SCAN+rVV10 direct gap: 0.365 eV
net moment: 0.111 μB/atom
mean inverse hole mass: 0.16 per electron mass
mean inverse electron mass: 0.02 per electron mass

Polymorph S571, which is taken as one ordered structure:
volume: 12.43 Å³/atom
r²SCAN+rVV10 gap: 0.514 eV
r²SCAN+rVV10 direct gap: 0.516 eV
net moment: 0.185 μB/atom
mean inverse hole mass: 0.05 per electron mass
mean inverse electron mass: 0.02 per electron mass

Polymorph S364, which is taken as one ordered structure:
volume: 13.78 Å³/atom
r²SCAN+rVV10 gap: 0.173 eV
r²SCAN+rVV10 direct gap: 0.176 eV
net moment: 0.185 μB/atom
mean inverse hole mass: 0.20 per electron mass
mean inverse electron mass: 0.01 per electron mass

Polymorph S144, which is taken as one ordered structure:
volume: 14.69 Å³/atom
r²SCAN+rVV10 gap: 0.667 eV
r²SCAN+rVV10 direct gap: 0.671 eV
net moment: 0.185 μB/atom
mean inverse hole mass: 0.10 per electron mass
mean inverse electron mass: 0.14 per electron mass

Polymorph S168, which is taken as one ordered structure:
volume: 14.55 Å³/atom
r²SCAN+rVV10 gap: 0.618 eV
r²SCAN+rVV10 direct gap: 0.619 eV
net moment: 0.185 μB/atom
mean inverse hole mass: 0.19 per electron mass
mean inverse electron mass: 0.13 per electron mass

The average r²SCAN+rVV10 gap of polymorph F1 at 300 K, as each ordering's share times its value:
F1-2: 0.9977 × 0.321 = 0.3199
F1-1: 0.0023 × 0.706 = 0.0016
The sum is 0.3215 over shares of 1.0000, which gives 0.321 eV.

The average r²SCAN+rVV10 gap of polymorph F1 at 900 K, as each ordering's share times its value:
F1-2: 0.9113 × 0.321 = 0.2922
F1-1: 0.0887 × 0.706 = 0.0626
The sum is 0.3547 over shares of 1.0000, which gives 0.355 eV.

The average r²SCAN+rVV10 gap of polymorph F2 at 300 K, as each ordering's share times its value:
F2-1: 0.9906 × 0.676 = 0.6699
F2-2: 0.0094 × 0.000 = 0.0000
The sum is 0.6699 over shares of 1.0000, which gives 0.670 eV.

The average r²SCAN+rVV10 gap of polymorph F2 at 900 K, as each ordering's share times its value:
F2-1: 0.8225 × 0.676 = 0.5563
F2-2: 0.1775 × 0.000 = 0.0000
The sum is 0.5563 over shares of 1.0000, which gives 0.556 eV.

The average r²SCAN+rVV10 gap of polymorph F3 at 900 K, as each ordering's share times its value:
F3-1: 0.9290 × 0.588 = 0.5459
F3-2: 0.0710 × 0.000 = 0.0000
The sum is 0.5459 over shares of 1.0000, which gives 0.546 eV.

The mean density of states of polymorph F1 at 300 K, per eV and atom, every 0.2 eV from -8 eV, with each ordering's valence top or Fermi level at 0:
0.05 0.16 0.40 0.71 0.70 0.68 0.84 1.08 1.03 1.08 1.15 1.05 1.10 1.03 0.76 0.76 0.77 1.10 1.41 1.49 1.79 1.62 1.38 1.03 0.16 0.06 0.10 0.18 0.25 0.14 0.10 0.20 0.12 0.21 0.39 0.50 0.49 0.35 0.38 0.30 0.12 0.15 1.01 0.57 0.45 0.44 0.31 0.21 0.24 0.14 0.09 0.26 0.25 0.37 0.41 0.23 0.27 0.42 0.26 0.40 0.27 0.20 0.09 0.03 0.08 0.07 0.01 0.00 0.01 0.03 0.05

The mean density of states of polymorph F1 at 900 K, per eV and atom, every 0.2 eV from -8 eV, with each ordering's valence top or Fermi level at 0:
0.05 0.15 0.38 0.68 0.68 0.67 0.82 1.05 1.01 1.08 1.16 1.06 1.11 1.03 0.77 0.78 0.78 1.10 1.36 1.43 1.73 1.62 1.41 1.10 0.22 0.12 0.13 0.17 0.24 0.15 0.10 0.19 0.11 0.21 0.39 0.51 0.53 0.34 0.37 0.32 0.13 0.13 0.92 0.52 0.44 0.47 0.39 0.25 0.25 0.14 0.10 0.26 0.23 0.34 0.39 0.24 0.27 0.40 0.25 0.40 0.28 0.22 0.12 0.05 0.08 0.08 0.01 0.00 0.01 0.03 0.04

The mean density of states of polymorph F2 at 300 K, per eV and atom, every 0.2 eV from -8 eV, with each ordering's valence top or Fermi level at 0:
0.00 0.04 0.12 0.32 0.41 0.56 0.79 0.57 0.77 1.04 1.21 1.27 1.25 1.19 0.87 0.79 0.92 0.95 0.94 0.82 1.12 1.49 1.80 1.64 0.88 0.82 0.70 0.15 0.16 0.19 0.12 0.01 0.03 0.17 0.40 0.62 0.74 0.29 0.43 0.46 0.19 0.01 0.00 0.06 0.32 0.57 1.22 0.86 0.22 0.12 0.25 0.24 0.07 0.12 0.32 0.26 0.19 0.29 0.20 0.36 0.25 0.39 0.43 0.20 0.11 0.15 0.03 0.00 0.00 0.00 0.01 0.04 0.06 0.10 0.08 0.06 0.04 0.03 0.09 0.13 0.14 0.12 0.11 0.14 0.11 0.15 0.20 0.17 0.18 0.19 0.18 0.18 0.15 0.17 0.20 0.22 0.23

The mean density of states of polymorph F2 at 900 K, per eV and atom, every 0.2 eV from -8 eV, with each ordering's valence top or Fermi level at 0:
0.02 0.06 0.13 0.34 0.45 0.60 0.75 0.62 0.82 1.08 1.21 1.26 1.21 1.14 0.87 0.79 0.93 0.95 0.93 0.91 1.21 1.52 1.73 1.58 0.84 0.74 0.60 0.15 0.17 0.17 0.10 0.03 0.06 0.20 0.41 0.61 0.70 0.30 0.42 0.43 0.18 0.01 0.02 0.14 0.42 0.63 1.08 0.76 0.23 0.12 0.24 0.23 0.10 0.15 0.29 0.28 0.20 0.27 0.21 0.36 0.27 0.39 0.38 0.18 0.11 0.14 0.03 0.00 0.00 0.00 0.02 0.04 0.06 0.10 0.07 0.05 0.04 0.04 0.08 0.13 0.14 0.12 0.12 0.15 0.12 0.15 0.20 0.17 0.18 0.19 0.18 0.18 0.16 0.17 0.19 0.22 0.23

The mean density of states of polymorph F3 at 300 K, per eV and atom, every 0.2 eV from -8 eV, with each ordering's valence top or Fermi level at 0:
0.03 0.07 0.18 0.34 0.37 0.63 0.76 0.55 0.78 1.14 1.34 1.27 1.26 1.09 0.79 0.86 0.86 0.94 0.98 0.76 1.14 1.76 1.98 1.40 0.75 0.82 0.45 0.13 0.16 0.22 0.07 0.00 0.05 0.21 0.41 0.70 0.63 0.40 0.44 0.40 0.08 0.00 0.01 0.13 0.46 0.77 1.16 0.56 0.19 0.12 0.31 0.16 0.06 0.16 0.33 0.21 0.29 0.21 0.22 0.37 0.30 0.47 0.36 0.17 0.09 0.10 0.02 0.00 0.00 0.01 0.02

The mean density of states of polymorph F3 at 900 K, per eV and atom, every 0.2 eV from -8 eV, with each ordering's valence top or Fermi level at 0:
0.03 0.07 0.18 0.34 0.38 0.64 0.76 0.57 0.80 1.14 1.34 1.27 1.25 1.07 0.79 0.86 0.87 0.94 0.98 0.78 1.17 1.76 1.96 1.38 0.76 0.79 0.44 0.13 0.17 0.20 0.06 0.01 0.06 0.22 0.42 0.69 0.63 0.40 0.44 0.39 0.08 0.01 0.01 0.15 0.48 0.78 1.13 0.53 0.19 0.13 0.30 0.16 0.08 0.18 0.32 0.22 0.28 0.21 0.22 0.37 0.31 0.46 0.34 0.16 0.09 0.09 0.02 0.00 0.00 0.01 0.03

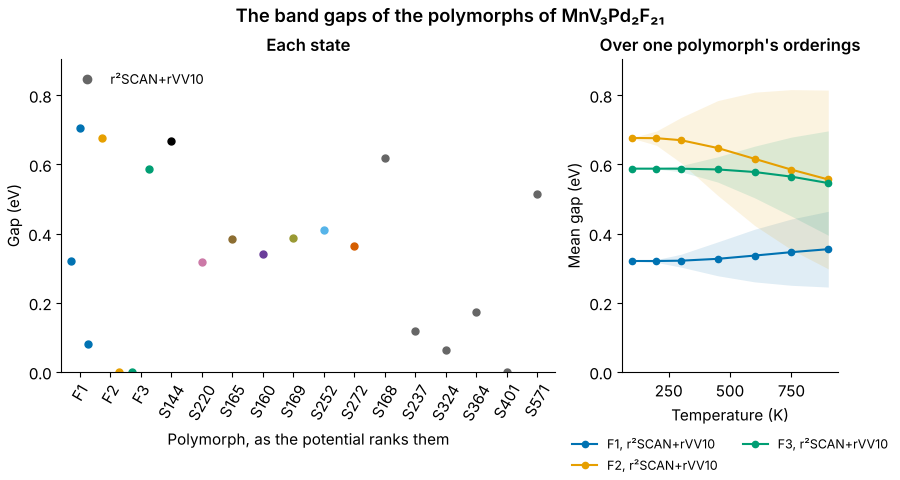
Left, the gaps of each polymorph's states that have DFT (a metal counts as 0); in r²SCAN+rVV10 F1 has 0.08 to 0.71 eV, counting the cell that began quasirandom. Right, each polymorph with shared sites averaged over its own static orderings alone, with their spread shaded. In r²SCAN+rVV10 F1 has 0.32 eV at 300 K and 0.35 at 900 K; F2 has 0.67 eV at 300 K and 0.56 at 900 K; F3 has 0.59 eV at 300 K and 0.55 at 900 K.

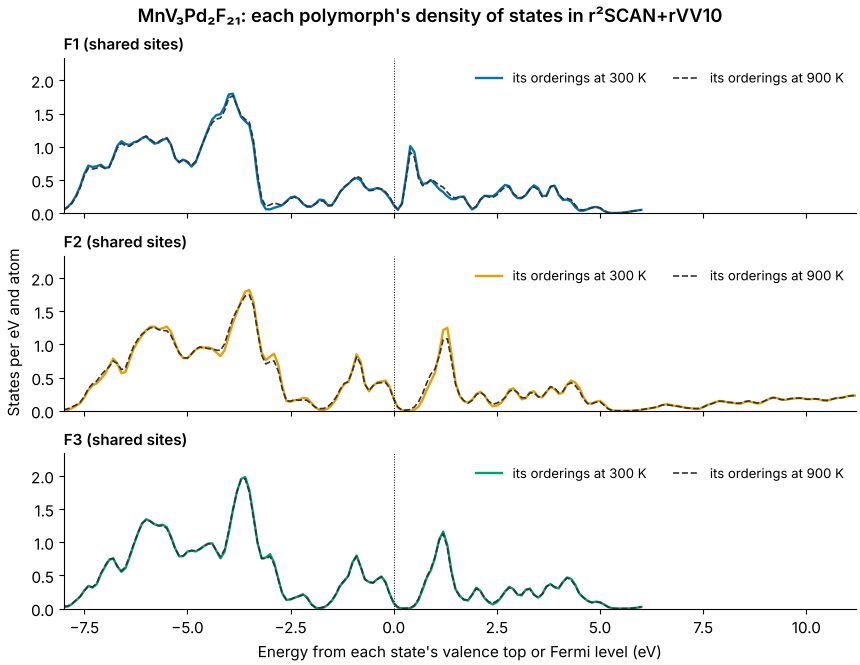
The density of states of F1, F2 and F3, the lowest 3 polymorphs in the potential at 300 K that have DFT. F1, F2 and F3 are each averaged over its own static orderings, as weighted at 300 and 900 K. Each state's valence top or Fermi level is put at 0, and each is smeared by 0.1 eV.
